# Thermoelectric transport: Na3LiGa2Cu3Ag3I12, polymorph F1

The bands are VASP's, in r²SCAN, with a Hubbard U where the polymorph has one.

The nominal charges in Na3LiGa2Cu3Ag3I12 are Na +1, Li +1, Ga +1, Cu +1, Ag +1 and I -1.

## Thermoelectric transport in Na3LiGa2Cu3Ag3I12 (F1)

State F1-1432 stands for 99% of the polymorph at 300 K. Values are also given for F1-1, which has no share of its own. The bands, and any rates of scattering, are those of the calculation of the carriers.

## Ordering F1-1432

### From the bands alone

The Seebeck coefficient S is the mean entropy that a carrier takes with it, over its charge. It depends on how the time between collisions changes with energy, and not on its size, so with few carriers, all of one kind, the bands nearly settle it. Rigid bands are filled to each doping. Two simple models show how much it hangs on the scattering: one time for all carriers, and a rate in proportion to the density of states, as sound waves give. σ/τ is the conductivity for each second of that one time. A mean S is tr(σS)/tr σ, in which each direction counts by its conductivity, so off-diagonal terms can put it outside the three entries shown. The second model's rate can turn the sign of S, which is that model's doing and no prediction. Where heat excites about as many carriers as the doping gives, electrons and holes cancel in S, which then hangs on the gap and on the ratio of their times.

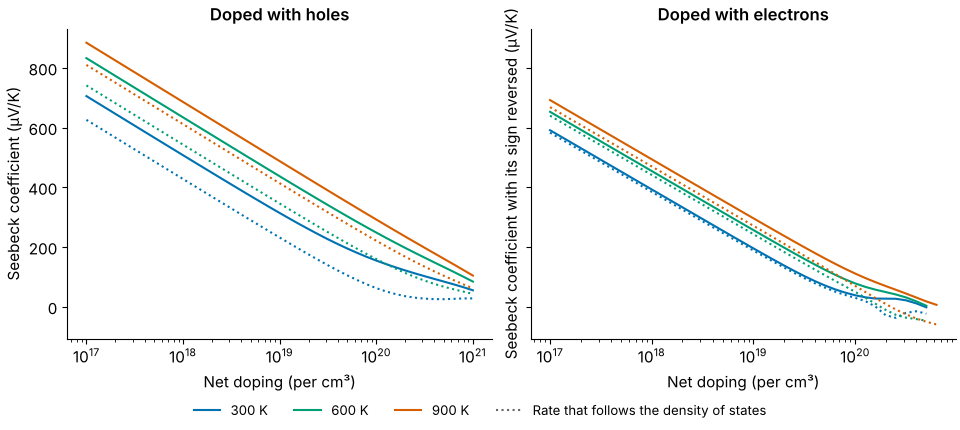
The Seebeck coefficient of ordering F1-1432 of Na3LiGa2Cu3Ag3I12 (F1) from its bands alone, for grains side by side. Solid lines give every carrier the same time between collisions, and dotted ones a rate of scattering in proportion to the density of states.

With holes, BoltzTraP2's sums give the following, with S in μV/K:

| T (K) | Net doping per cm³ | Fermi level into the band (eV) | S xx | S yy | S zz | Mean S | Mean S in the second model | σ/τ (S/(m s)) |
| --- | --- | --- | --- | --- | --- | --- | --- | --- |
| 300 | 10¹⁷ | −0.155 | +716 | +702 | +815 | +705 | +626 | 1.95×10¹⁵ |
| 300 | 3×10¹⁷ | −0.127 | +621 | +608 | +720 | +611 | +531 | 5.85×10¹⁵ |
| 300 | 10¹⁸ | −0.095 | +518 | +504 | +616 | +507 | +428 | 1.94×10¹⁶ |
| 300 | 3×10¹⁸ | −0.067 | +424 | +411 | +521 | +414 | +334 | 5.79×10¹⁶ |
| 300 | 10¹⁹ | −0.034 | +324 | +311 | +414 | +314 | +232 | 1.88×10¹⁷ |
| 300 | 3×10¹⁹ | −0.002 | +238 | +226 | +312 | +230 | +143 | 5.27×10¹⁷ |
| 300 | 10²⁰ | +0.040 | +158 | +151 | +196 | +155 | +62 | 1.49×10¹⁸ |
| 300 | 3×10²⁰ | +0.090 | +102 | +104 | +97 | +104 | +27 | 3.54×10¹⁸ |
| 300 | 10²¹ | +0.172 | +51 | +55 | +80 | +55 | +28 | 8.78×10¹⁸ |
| 600 | 10¹⁷ | −0.381 | +834 | +831 | +862 | +832 | +741 | 1.20×10¹⁵ |
| 600 | 3×10¹⁷ | −0.324 | +739 | +737 | +768 | +738 | +646 | 3.59×10¹⁵ |
| 600 | 10¹⁸ | −0.262 | +636 | +633 | +664 | +634 | +543 | 1.19×10¹⁶ |
| 600 | 3×10¹⁸ | −0.205 | +541 | +539 | +569 | +540 | +448 | 3.58×10¹⁶ |
| 600 | 10¹⁹ | −0.142 | +438 | +436 | +465 | +437 | +346 | 1.18×10¹⁷ |
| 600 | 3×10¹⁹ | −0.084 | +346 | +344 | +370 | +345 | +254 | 3.49×10¹⁷ |
| 600 | 10²⁰ | −0.016 | +248 | +248 | +267 | +248 | +160 | 1.10×10¹⁸ |
| 600 | 3×10²⁰ | +0.054 | +166 | +169 | +176 | +168 | +90 | 2.92×10¹⁸ |
| 600 | 10²¹ | +0.156 | +83 | +86 | +93 | +84 | +43 | 7.56×10¹⁸ |
| 900 | 10¹⁷ | −0.634 | +884 | +885 | +902 | +884 | +810 | 8.76×10¹⁴ |
| 900 | 3×10¹⁷ | −0.549 | +789 | +790 | +807 | +789 | +715 | 2.63×10¹⁵ |
| 900 | 10¹⁸ | −0.455 | +685 | +686 | +703 | +686 | +611 | 8.76×10¹⁵ |
| 900 | 3×10¹⁸ | −0.370 | +591 | +592 | +609 | +591 | +517 | 2.62×10¹⁶ |
| 900 | 10¹⁹ | −0.276 | +487 | +488 | +505 | +488 | +414 | 8.72×10¹⁶ |
| 900 | 3×10¹⁹ | −0.190 | +393 | +394 | +410 | +394 | +320 | 2.59×10¹⁷ |
| 900 | 10²⁰ | −0.093 | +291 | +293 | +307 | +292 | +221 | 8.37×10¹⁷ |
| 900 | 3×10²⁰ | +0.003 | +201 | +203 | +215 | +202 | +138 | 2.32×10¹⁸ |
| 900 | 10²¹ | +0.130 | +103 | +107 | +118 | +104 | +61 | 6.22×10¹⁸ |

With four different tenths of the k-points left out of the fit, the mean S at 300 K and 10¹⁹ holes per cm³ is +313.4, +317.8, +314.0 and +314.5.

With electrons, BoltzTraP2's sums give the following, with S in μV/K:

| T (K) | Net doping per cm³ | Fermi level into the band (eV) | S xx | S yy | S zz | Mean S | Mean S in the second model | σ/τ (S/(m s)) |
| --- | --- | --- | --- | --- | --- | --- | --- | --- |
| 300 | 10¹⁷ | −0.126 | −592 | −591 | −544 | −591 | −583 | 5.74×10¹⁵ |
| 300 | 3×10¹⁷ | −0.097 | −498 | −496 | −450 | −496 | −488 | 1.72×10¹⁶ |
| 300 | 10¹⁸ | −0.066 | −394 | −393 | −346 | −393 | −385 | 5.74×10¹⁶ |
| 300 | 3×10¹⁸ | −0.035 | −299 | −298 | −252 | −298 | −290 | 1.72×10¹⁷ |
| 300 | 10¹⁹ | +0.003 | −197 | −195 | −152 | −195 | −188 | 5.66×10¹⁷ |
| 300 | 3×10¹⁹ | +0.054 | −108 | −106 | −68 | −107 | −100 | 1.64×10¹⁸ |
| 300 | 10²⁰ | +0.177 | −41 | −38 | −17 | −38 | −30 | 4.82×10¹⁸ |
| 300 | 3×10²⁰ | +0.373 | −26 | −22 | −95 | −23 | +25 | 1.04×10¹⁹ |
| 600 | 10¹⁷ | −0.291 | −655 | −652 | −615 | −653 | −640 | 5.35×10¹⁵ |
| 600 | 3×10¹⁷ | −0.234 | −561 | −558 | −520 | −558 | −545 | 1.60×10¹⁶ |
| 600 | 10¹⁸ | −0.171 | −457 | −454 | −417 | −454 | −441 | 5.34×10¹⁶ |
| 600 | 3×10¹⁸ | −0.112 | −363 | −359 | −323 | −360 | −347 | 1.60×10¹⁷ |
| 600 | 10¹⁹ | −0.043 | −259 | −256 | −222 | −257 | −243 | 5.28×10¹⁷ |
| 600 | 3×10¹⁹ | +0.033 | −168 | −164 | −139 | −164 | −149 | 1.54×10¹⁸ |
| 600 | 10²⁰ | +0.167 | −83 | −77 | −132 | −78 | −50 | 4.59×10¹⁸ |
| 600 | 3×10²⁰ | +0.358 | −37 | −32 | −308 | −33 | +35 | 9.58×10¹⁸ |
| 900 | 10¹⁷ | −0.473 | −696 | −691 | −839 | −692 | −668 | 4.88×10¹⁵ |
| 900 | 3×10¹⁷ | −0.387 | −602 | −597 | −745 | −597 | −574 | 1.46×10¹⁶ |
| 900 | 10¹⁸ | −0.293 | −498 | −493 | −643 | −494 | −470 | 4.88×10¹⁶ |
| 900 | 3×10¹⁸ | −0.207 | −403 | −398 | −552 | −399 | −375 | 1.46×10¹⁷ |
| 900 | 10¹⁹ | −0.108 | −300 | −295 | −464 | −296 | −271 | 4.81×10¹⁷ |
| 900 | 3×10¹⁹ | −0.006 | −208 | −203 | −417 | −204 | −175 | 1.40×10¹⁸ |
| 900 | 10²⁰ | +0.142 | −116 | −110 | −452 | −111 | −70 | 4.14×10¹⁸ |
| 900 | 3×10²⁰ | +0.334 | −50 | −45 | −428 | −47 | +22 | 8.55×10¹⁸ |

With four different tenths of the k-points left out of the fit, the mean S at 300 K and 10¹⁹ electrons per cm³ is −195.6, −195.8, −195.7 and −195.2.

## Ordering F1-1

### From the bands alone

The Seebeck coefficient S is the mean entropy that a carrier takes with it, over its charge. It depends on how the time between collisions changes with energy, and not on its size, so with few carriers, all of one kind, the bands nearly settle it. Rigid bands are filled to each doping. Two simple models show how much it hangs on the scattering: one time for all carriers, and a rate in proportion to the density of states, as sound waves give. σ/τ is the conductivity for each second of that one time. A mean S is tr(σS)/tr σ, in which each direction counts by its conductivity, so off-diagonal terms can put it outside the three entries shown. The second model's rate can turn the sign of S, which is that model's doing and no prediction. Where heat excites about as many carriers as the doping gives, electrons and holes cancel in S, which then hangs on the gap and on the ratio of their times.

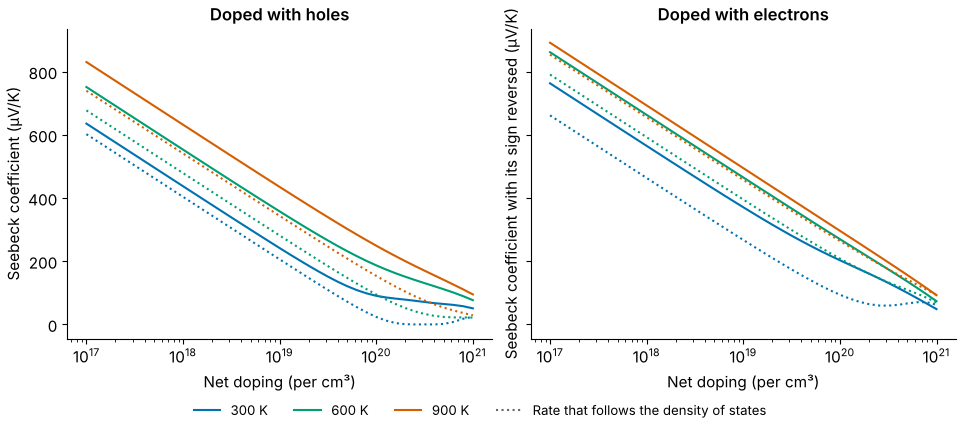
The Seebeck coefficient of ordering F1-1 of Na3LiGa2Cu3Ag3I12 (F1) from its bands alone, for grains side by side. Solid lines give every carrier the same time between collisions, and dotted ones a rate of scattering in proportion to the density of states.

With holes, BoltzTraP2's sums give the following, with S in μV/K:

| T (K) | Net doping per cm³ | Fermi level into the band (eV) | S xx | S yy | S zz | Mean S | Mean S in the second model | σ/τ (S/(m s)) |
| --- | --- | --- | --- | --- | --- | --- | --- | --- |
| 300 | 10¹⁷ | −0.142 | +654 | +628 | +898 | +635 | +602 | 3.02×10¹⁵ |
| 300 | 3×10¹⁷ | −0.113 | +559 | +533 | +803 | +541 | +507 | 9.04×10¹⁵ |
| 300 | 10¹⁸ | −0.082 | +456 | +430 | +699 | +437 | +404 | 3.00×10¹⁶ |
| 300 | 3×10¹⁸ | −0.052 | +362 | +335 | +603 | +343 | +309 | 8.94×10¹⁶ |
| 300 | 10¹⁹ | −0.018 | +261 | +233 | +493 | +242 | +206 | 2.89×10¹⁷ |
| 300 | 3×10¹⁹ | +0.020 | +175 | +146 | +384 | +155 | +113 | 7.94×10¹⁷ |
| 300 | 10²⁰ | +0.080 | +110 | +80 | +245 | +90 | +24 | 2.04×10¹⁸ |
| 300 | 3×10²⁰ | +0.154 | +82 | +64 | +158 | +72 | 0 | 4.54×10¹⁸ |
| 300 | 10²¹ | +0.264 | +53 | +49 | −33 | +51 | +24 | 1.16×10¹⁹ |
| 600 | 10¹⁷ | −0.340 | +777 | +737 | +898 | +751 | +677 | 2.03×10¹⁵ |
| 600 | 3×10¹⁷ | −0.283 | +683 | +643 | +803 | +657 | +583 | 6.10×10¹⁵ |
| 600 | 10¹⁸ | −0.220 | +579 | +539 | +699 | +553 | +479 | 2.03×10¹⁶ |
| 600 | 3×10¹⁸ | −0.163 | +485 | +445 | +604 | +459 | +384 | 6.06×10¹⁶ |
| 600 | 10¹⁹ | −0.099 | +384 | +343 | +499 | +358 | +281 | 1.99×10¹⁷ |
| 600 | 3×10¹⁹ | −0.038 | +295 | +255 | +399 | +269 | +189 | 5.72×10¹⁷ |
| 600 | 10²⁰ | +0.039 | +209 | +173 | +283 | +187 | +95 | 1.69×10¹⁸ |
| 600 | 3×10²⁰ | +0.125 | +147 | +122 | +169 | +133 | +35 | 4.16×10¹⁸ |
| 600 | 10²¹ | +0.251 | +82 | +72 | +55 | +77 | +22 | 1.07×10¹⁹ |
| 900 | 10¹⁷ | −0.572 | +852 | +817 | +906 | +830 | +739 | 1.50×10¹⁵ |
| 900 | 3×10¹⁷ | −0.486 | +757 | +722 | +811 | +736 | +645 | 4.49×10¹⁵ |
| 900 | 10¹⁸ | −0.393 | +653 | +618 | +707 | +632 | +541 | 1.50×10¹⁶ |
| 900 | 3×10¹⁸ | −0.307 | +559 | +524 | +612 | +538 | +447 | 4.48×10¹⁶ |
| 900 | 10¹⁹ | −0.213 | +456 | +421 | +508 | +435 | +343 | 1.48×10¹⁷ |
| 900 | 3×10¹⁹ | −0.125 | +364 | +330 | +412 | +343 | +251 | 4.36×10¹⁷ |
| 900 | 10²⁰ | −0.024 | +267 | +237 | +304 | +249 | +153 | 1.36×10¹⁸ |
| 900 | 3×10²⁰ | +0.082 | +186 | +163 | +203 | +173 | +78 | 3.60×10¹⁸ |
| 900 | 10²¹ | +0.227 | +101 | +90 | +106 | +95 | +29 | 9.37×10¹⁸ |

With four different tenths of the k-points left out of the fit, the mean S at 300 K and 10¹⁹ holes per cm³ is +241.4, +242.7, +241.9 and +241.2.

With electrons, BoltzTraP2's sums give the following, with S in μV/K:

| T (K) | Net doping per cm³ | Fermi level into the band (eV) | S xx | S yy | S zz | Mean S | Mean S in the second model | σ/τ (S/(m s)) |
| --- | --- | --- | --- | --- | --- | --- | --- | --- |
| 300 | 10¹⁷ | −0.162 | −760 | −771 | −764 | −763 | −662 | 1.74×10¹⁵ |
| 300 | 3×10¹⁷ | −0.134 | −666 | −676 | −670 | −668 | −567 | 5.22×10¹⁵ |
| 300 | 10¹⁸ | −0.103 | −562 | −573 | −567 | −565 | −463 | 1.74×10¹⁶ |
| 300 | 3×10¹⁸ | −0.074 | −468 | −479 | −474 | −471 | −369 | 5.19×10¹⁶ |
| 300 | 10¹⁹ | −0.042 | −368 | −379 | −378 | −371 | −267 | 1.71×10¹⁷ |
| 300 | 3×10¹⁹ | −0.011 | −281 | −294 | −300 | −285 | −178 | 4.94×10¹⁷ |
| 300 | 10²⁰ | +0.026 | −198 | −216 | −231 | −203 | −94 | 1.50×10¹⁸ |
| 300 | 3×10²⁰ | +0.067 | −126 | −159 | −155 | −135 | −59 | 3.92×10¹⁸ |
| 300 | 10²¹ | +0.139 | −32 | −78 | −31 | −48 | −62 | 9.87×10¹⁸ |
| 600 | 10¹⁷ | −0.398 | −849 | −889 | −866 | −861 | −791 | 1.18×10¹⁵ |
| 600 | 3×10¹⁷ | −0.341 | −755 | −794 | −771 | −767 | −696 | 3.55×10¹⁵ |
| 600 | 10¹⁸ | −0.279 | −651 | −690 | −667 | −663 | −592 | 1.18×10¹⁶ |
| 600 | 3×10¹⁸ | −0.222 | −556 | −596 | −573 | −569 | −498 | 3.55×10¹⁶ |
| 600 | 10¹⁹ | −0.159 | −453 | −492 | −469 | −465 | −395 | 1.18×10¹⁷ |
| 600 | 3×10¹⁹ | −0.102 | −359 | −399 | −375 | −371 | −303 | 3.50×10¹⁷ |
| 600 | 10²⁰ | −0.035 | −257 | −298 | −273 | −270 | −208 | 1.13×10¹⁸ |
| 600 | 3×10²⁰ | +0.032 | −164 | −208 | −177 | −179 | −136 | 3.14×10¹⁸ |
| 600 | 10²¹ | +0.134 | −55 | −101 | −61 | −73 | −69 | 8.38×10¹⁸ |
| 900 | 10¹⁷ | −0.650 | −878 | −917 | −896 | −891 | −854 | 9.41×10¹⁴ |
| 900 | 3×10¹⁷ | −0.565 | −783 | −822 | −801 | −797 | −759 | 2.82×10¹⁵ |
| 900 | 10¹⁸ | −0.472 | −679 | −718 | −697 | −693 | −655 | 9.40×10¹⁵ |
| 900 | 3×10¹⁸ | −0.387 | −585 | −624 | −602 | −598 | −561 | 2.82×10¹⁶ |
| 900 | 10¹⁹ | −0.293 | −481 | −520 | −499 | −495 | −458 | 9.38×10¹⁶ |
| 900 | 3×10¹⁹ | −0.207 | −386 | −425 | −404 | −400 | −364 | 2.80×10¹⁷ |
| 900 | 10²⁰ | −0.110 | −282 | −321 | −300 | −296 | −264 | 9.13×10¹⁷ |
| 900 | 3×10²⁰ | −0.014 | −187 | −226 | −205 | −201 | −179 | 2.59×10¹⁸ |
| 900 | 10²¹ | +0.119 | −77 | −114 | −101 | −93 | −93 | 7.05×10¹⁸ |

With four different tenths of the k-points left out of the fit, the mean S at 300 K and 10¹⁹ electrons per cm³ is −369.0, −370.2, −370.0 and −367.5.

### Limits

The error bar on a Seebeck coefficient from the bands alone is its largest change when a tenth of the k-points is left out of the fit. That covers the sampling alone, and not the functional or the model. Along [0 0 1] the holes' mass is over 3, so their motion that way would be by hopping, and band transport's values along it aren't to be believed. Along [0 0 1] the electrons' mass is over 3, so their motion that way would be by hopping, and band transport's values along it aren't to be believed. Two of the holes' bands meet within 0.1 eV of the edge. The series rounds such a crossing, which can move the mass by more than its error bar. Spin–orbit coupling is left out of F1-1432 and F1-1, though heavy elements make up much of a band edge in the run that relaxed the cell, so that side's mass is uncertain. No power factor of F1-1432 is given. It would need the static permittivity and the elastic constants of this cell from DFT. The bands are taken as rigid, and as they are at 0 K. Whether the crystal can be doped so far, or survives these temperatures, isn't decided here.
